# Inelastic neutron scattering: LiScAlPbBr9, polymorph F1

The nominal charges in LiScAlPbBr9 are Li +1, Sc +3, Al +3, Pb +2 and Br -1.

The phonons here are calculated in the learned interatomic potential that was used for the structure search.

A neutron that creates a phonon loses that phonon's energy, so the scattering at each momentum transfer Q maps the spectrum. For one mode of angular frequency ω and eigenvector e, the strength is |Σ b·exp(−Q·U·Q/2)·(Q·e)/√m|²·(n + 1)·ħ/(2ω). Σ runs over the primitive cell's N atoms, b is the natural element's coherent scattering length in pymatgen's table, U the atom's mean square displacement, m its mass and n the mode's occupation. The dynamical matrix is taken at Q with the atoms' positions in its phases, so e already holds the phase factor through which the atoms interfere. S(Q, E) is the sum of the strengths in an energy bin, averaged over the directions of Q, and divided by N and by the bin's width. Modes under 0.1 THz are left out.

Polymorph F1's values are those of ordering F1-1 (P1, 52 atoms) alone. It stands for 100% of the weight at 300 K, which is its own and that of any other orderings that weren't calculated and are assigned to it. It is periodic, so disorder among the sites isn't included.

## Polymorph F1

The phonons are the learned potential's, from a supercell of 1404 atoms. In each of 40 shells of Q, 0.25 1/Å thick, 100 vectors were drawn at random. The table gives S(Q, E) in thousandths of fm² per meV and atom, averaged over ranges of Q in 1/Å. Empty rows are skipped. Below the optical modes the scattering comes from few of the vectors, and is the least sure. Warming fills the low modes, but its thermal factor also weakens every one-phonon line, so the warm spectrum can lie under the cold one at high energies.

| Energy (meV) | 20 K, Q 0 to 2 | 20 K, Q 2 to 4 | 20 K, Q 4 to 6 | 20 K, Q 6 to 8 | 20 K, Q 8 to 10 | 300 K, Q 2 to 10 |
| --- | --- | --- | --- | --- | --- | --- |
| 0.0 to 1.4 | 5.3 | 50.4 | 142.3 | 177.1 | 294.0 | 665.8 |
| 1.4 to 2.8 | 12.0 | 141.9 | 297.6 | 533.8 | 800.6 | 1108.0 |
| 2.8 to 4.2 | 21.0 | 189.8 | 455.1 | 811.3 | 1128.1 | 1110.5 |
| 4.2 to 5.6 | 15.1 | 125.7 | 309.2 | 565.7 | 851.3 | 664.5 |
| 5.6 to 7.1 | 10.2 | 81.4 | 210.8 | 377.6 | 524.9 | 358.9 |
| 7.1 to 8.5 | 8.0 | 70.5 | 173.8 | 323.3 | 455.0 | 299.7 |
| 8.5 to 9.9 | 10.6 | 80.8 | 198.8 | 356.6 | 517.1 | 274.1 |
| 9.9 to 11.3 | 4.4 | 29.7 | 76.8 | 133.5 | 188.6 | 86.6 |
| 11.3 to 12.7 | 5.0 | 47.9 | 121.2 | 205.5 | 307.7 | 150.3 |
| 12.7 to 14.1 | 5.7 | 49.7 | 127.9 | 219.7 | 323.7 | 135.2 |
| 14.1 to 15.5 | 5.2 | 41.4 | 109.0 | 197.8 | 295.7 | 109.9 |
| 15.5 to 16.9 | 3.2 | 20.9 | 51.8 | 93.5 | 141.5 | 54.7 |
| 16.9 to 18.4 | 3.3 | 22.2 | 57.3 | 101.1 | 147.1 | 56.5 |
| 19.8 to 21.2 | 1.9 | 9.9 | 25.0 | 46.0 | 69.3 | 23.6 |
| 21.2 to 22.6 | 1.0 | 5.4 | 13.9 | 21.2 | 31.9 | 11.5 |
| 22.6 to 24.0 | 0.0 | 0.2 | 0.5 | 0.8 | 0.8 | 0.3 |
| 24.0 to 25.4 | 1.3 | 7.7 | 19.6 | 31.0 | 38.7 | 11.4 |
| 25.4 to 26.8 | 1.3 | 7.5 | 19.2 | 36.1 | 50.2 | 10.6 |
| 28.2 to 29.7 | 0.4 | 2.6 | 6.3 | 11.7 | 14.8 | 4.4 |
| 29.7 to 31.1 | 5.7 | 29.5 | 74.8 | 137.4 | 210.3 | 63.0 |
| 31.1 to 32.5 | 2.6 | 15.6 | 40.0 | 70.3 | 106.2 | 32.1 |
| 32.5 to 33.9 | 2.0 | 12.0 | 28.8 | 48.9 | 74.8 | 21.4 |
| 33.9 to 35.3 | 0.1 | 1.0 | 3.2 | 5.9 | 7.1 | 2.2 |
| 35.3 to 36.7 | 2.2 | 12.6 | 33.1 | 59.6 | 97.1 | 26.2 |
| 36.7 to 38.1 | 1.9 | 9.9 | 27.7 | 52.1 | 75.9 | 21.1 |
| 38.1 to 39.5 | 0.7 | 4.4 | 10.0 | 17.5 | 25.0 | 6.7 |
| 39.5 to 41.0 | 0.0 | 0.4 | 0.3 | 0.5 | 0.6 | 0.3 |
| 46.6 to 48.0 | 0.1 | 0.5 | 1.6 | 2.5 | 2.8 | 0.6 |
| 48.0 to 49.4 | 0.5 | 1.8 | 5.4 | 9.6 | 11.8 | 2.4 |
| 49.4 to 50.8 | 0.4 | 1.9 | 5.6 | 9.3 | 12.9 | 2.5 |
| 50.8 to 52.3 | 0.4 | 1.5 | 5.0 | 8.2 | 11.1 | 2.1 |
| 52.3 to 53.7 | 0.3 | 1.4 | 4.4 | 7.0 | 9.1 | 1.8 |
| 53.7 to 55.1 | 0.3 | 1.2 | 3.8 | 6.4 | 8.6 | 1.7 |

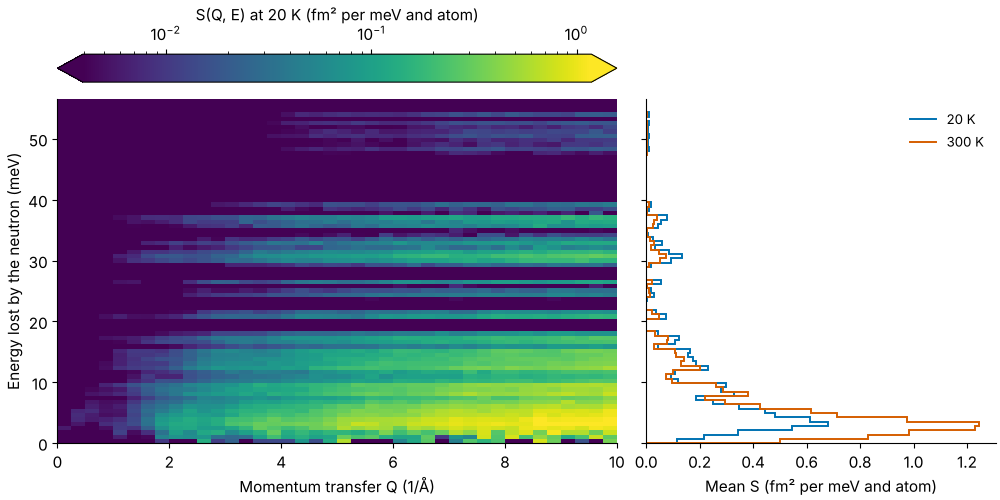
The coherent one-phonon scattering by a powder of F1 at 20 K (left, on a logarithmic scale), and its mean over Q from 2 to 10 1/Å at two temperatures (right). The speckle comes from sampling 100 vectors in each shell of Q.

These are the peaks of the mean spectrum at 20 K. A peak is a bin, 0.71 meV wide, that stands over three combined standard errors above the dip between it and any higher one. The search starts after the first bin that lies wholly above 0.1 THz, and at most the ten highest are listed.

| Energy (meV) | THz | S (fm² per meV and atom) | Standard error of S over ten batches of directions |
| --- | --- | --- | --- |
| 3.2 | 0.77 | 0.6807 | ±0.0121 |
| 8.1 | 1.96 | 0.3266 | ±0.0071 |
| 9.5 | 2.31 | 0.2976 | ±0.0041 |
| 12.4 | 2.99 | 0.2318 | ±0.0037 |
| 17.3 | 4.18 | 0.1208 | ±0.0018 |
| 20.8 | 5.04 | 0.0751 | ±0.0008 |
| 26.5 | 6.40 | 0.0543 | ±0.0007 |
| 30.7 | 7.43 | 0.1337 | ±0.0028 |
| 32.8 | 7.94 | 0.0580 | ±0.0026 |
| 37.1 | 8.96 | 0.0792 | ±0.0021 |

## Limits

As a test, six supercells were drawn from the harmonic phonons' own distribution of displacements, with zero-point motion. This is the rms force that the harmonic constants miss in them, as a share of the whole, at the first of 100, 300 and 600 K where it passes 40%. The test's supercell is smaller than the phonons', and has harmonic constants of its own. A large share need not shift an element's mean frequency much.

| T (K) | All atoms of F1 | Li | Al | Sc | Br | Pb |
| --- | --- | --- | --- | --- | --- | --- |
| 300 | 67% | 96% | 28% | 24% | 65% | 31% |

The bars cover the sampling alone. Incoherent scattering, absorption, scattering by several phonons and the modes' widths are left out, as is which Q and E an instrument can reach. With the force constants interpolated between the supercell's own wave vectors, F1 has imaginary modes down to 0.07i THz, which are left out of any sum that meets them. At q = (0, 0, −1/6) in the primitive cell's reciprocal axes, interpolation gives 0.07i THz, and a supercell that holds that wave vector gives 0.12 THz. So that mode is an artefact of the interpolation. In F1 67% of the rms force at 300 K isn't harmonic, so its values at that temperature and above are rough. No separate long-range electric term is added to the phonons, so the splitting of longitudinal from transverse optical modes is missing at Γ and rough near it.
